# Inelastic neutron scattering: K3CrB2O6, polymorph S2

The nominal charges in K3CrB2O6 are K +1, Cr +3, B +3 and O -2.

The phonons here are calculated in the learned interatomic potential that was used for the structure search.

A neutron that creates a phonon loses that phonon's energy, so the scattering at each momentum transfer Q maps the spectrum. For one mode of angular frequency ω and eigenvector e, the strength is |Σ b·exp(−Q·U·Q/2)·(Q·e)/√m|²·(n + 1)·ħ/(2ω). Σ runs over the primitive cell's N atoms, b is the natural element's coherent scattering length in pymatgen's table, U the atom's mean square displacement, m its mass and n the mode's occupation. The dynamical matrix is taken at Q with the atoms' positions in its phases, so e already holds the phase factor through which the atoms interfere. S(Q, E) is the sum of the strengths in an energy bin, averaged over the directions of Q, and divided by N and by the bin's width. Modes under 0.1 THz are left out.

## Polymorph S2

The phonons are the learned potential's, from a supercell of 2856 atoms. In each of 40 shells of Q, 0.25 1/Å thick, 100 vectors were drawn at random. The table gives S(Q, E) in thousandths of fm² per meV and atom, averaged over ranges of Q in 1/Å. Empty rows are skipped. Below the optical modes the scattering comes from few of the vectors, and is the least sure. Warming fills the low modes, but its thermal factor also weakens every one-phonon line, so the warm spectrum can lie under the cold one at high energies.

| Energy (meV) | 20 K, Q 0 to 2 | 20 K, Q 2 to 4 | 20 K, Q 4 to 6 | 20 K, Q 6 to 8 | 20 K, Q 8 to 10 | 300 K, Q 2 to 10 |
| --- | --- | --- | --- | --- | --- | --- |
| 0.0 to 2.6 | 0.1 | 2.9 | 14.2 | 12.8 | 29.1 | 97.3 |
| 2.6 to 5.2 | 0.5 | 7.7 | 17.4 | 30.6 | 45.9 | 102.8 |
| 5.2 to 7.8 | 2.1 | 22.4 | 60.1 | 102.5 | 151.7 | 220.6 |
| 7.8 to 10.5 | 2.3 | 23.6 | 68.3 | 112.2 | 154.5 | 184.5 |
| 10.5 to 13.1 | 2.3 | 23.3 | 67.2 | 109.9 | 165.5 | 154.2 |
| 13.1 to 15.7 | 2.2 | 18.7 | 52.5 | 88.2 | 130.2 | 103.3 |
| 15.7 to 18.3 | 1.9 | 16.5 | 46.6 | 78.1 | 117.3 | 80.9 |
| 18.3 to 20.9 | 2.0 | 15.1 | 41.8 | 70.6 | 104.4 | 67.0 |
| 20.9 to 23.5 | 1.8 | 12.4 | 35.7 | 58.9 | 87.9 | 52.5 |
| 23.5 to 26.2 | 2.7 | 14.9 | 41.7 | 73.2 | 101.5 | 59.0 |
| 26.2 to 28.8 | 1.6 | 8.7 | 24.3 | 41.7 | 61.4 | 33.4 |
| 28.8 to 31.4 | 1.8 | 11.3 | 29.9 | 51.2 | 75.1 | 38.6 |
| 31.4 to 34.0 | 2.3 | 10.3 | 29.5 | 48.6 | 73.6 | 36.1 |
| 34.0 to 36.6 | 2.0 | 9.6 | 24.5 | 44.3 | 60.8 | 30.5 |
| 36.6 to 39.2 | 2.7 | 10.5 | 25.0 | 47.8 | 71.1 | 32.3 |
| 39.2 to 41.8 | 2.1 | 9.8 | 24.8 | 41.8 | 63.4 | 28.4 |
| 41.8 to 44.5 | 1.6 | 11.5 | 32.9 | 52.0 | 80.3 | 36.5 |
| 44.5 to 47.1 | 0.8 | 4.4 | 14.8 | 22.5 | 34.1 | 15.5 |
| 47.1 to 49.7 | 0.5 | 4.2 | 14.2 | 21.5 | 34.5 | 15.1 |
| 49.7 to 52.3 | 0.3 | 2.5 | 9.1 | 13.2 | 23.6 | 9.7 |
| 52.3 to 54.9 | 0.5 | 2.6 | 9.6 | 13.7 | 24.5 | 10.1 |
| 54.9 to 57.5 | 0.6 | 2.3 | 9.7 | 13.1 | 22.1 | 9.5 |
| 57.5 to 60.1 | 0.1 | 0.4 | 2.2 | 3.0 | 5.2 | 2.2 |
| 60.1 to 62.8 | 0.0 | 0.2 | 0.5 | 0.6 | 1.5 | 0.5 |
| 62.8 to 65.4 | 0.0 | 0.0 | 0.0 | 0.0 | 0.0 | 0.0 |
| 68.0 to 70.6 | 1.3 | 6.3 | 24.7 | 37.7 | 58.1 | 22.6 |
| 70.6 to 73.2 | 0.5 | 2.6 | 8.7 | 15.3 | 22.5 | 8.8 |
| 81.1 to 83.7 | 0.6 | 3.4 | 15.5 | 23.7 | 34.3 | 14.3 |
| 83.7 to 86.3 | 0.9 | 3.2 | 13.7 | 20.5 | 33.6 | 13.0 |
| 86.3 to 88.9 | 0.1 | 0.2 | 1.1 | 1.4 | 2.5 | 1.0 |
| 88.9 to 91.5 | 0.0 | 0.5 | 1.2 | 2.5 | 3.4 | 1.4 |
| 91.5 to 94.1 | 0.1 | 3.6 | 10.0 | 17.4 | 26.0 | 10.5 |
| 94.1 to 96.8 | 0.2 | 4.7 | 13.7 | 23.5 | 35.8 | 14.3 |
| 96.8 to 99.4 | 0.1 | 1.2 | 3.1 | 5.5 | 8.1 | 3.3 |
| 112.4 to 115.1 | 1.8 | 5.0 | 17.0 | 31.9 | 42.9 | 17.0 |
| 115.1 to 117.7 | 0.3 | 0.7 | 2.4 | 4.4 | 6.2 | 2.4 |
| 143.8 to 146.4 | 0.2 | 3.8 | 4.8 | 12.7 | 17.2 | 7.1 |
| 146.4 to 149.1 | 0.3 | 4.8 | 5.5 | 14.8 | 20.3 | 8.3 |
| 149.1 to 151.7 | 0.1 | 1.3 | 1.6 | 4.4 | 5.9 | 2.4 |
| 151.7 to 154.3 | 0.0 | 0.4 | 0.6 | 1.6 | 1.8 | 0.8 |
| 162.1 to 164.8 | 0.4 | 5.0 | 5.9 | 15.9 | 22.2 | 9.2 |
| 164.8 to 167.4 | 0.1 | 0.8 | 0.9 | 2.3 | 3.2 | 1.4 |
| 167.4 to 170.0 | 0.1 | 1.0 | 1.2 | 3.7 | 4.7 | 2.0 |
| 170.0 to 172.6 | 0.1 | 1.5 | 1.8 | 4.9 | 7.3 | 2.9 |
| 172.6 to 175.2 | 0.1 | 1.0 | 1.3 | 3.0 | 4.5 | 1.9 |
| 175.2 to 177.8 | 0.0 | 0.2 | 0.3 | 0.5 | 0.8 | 0.3 |

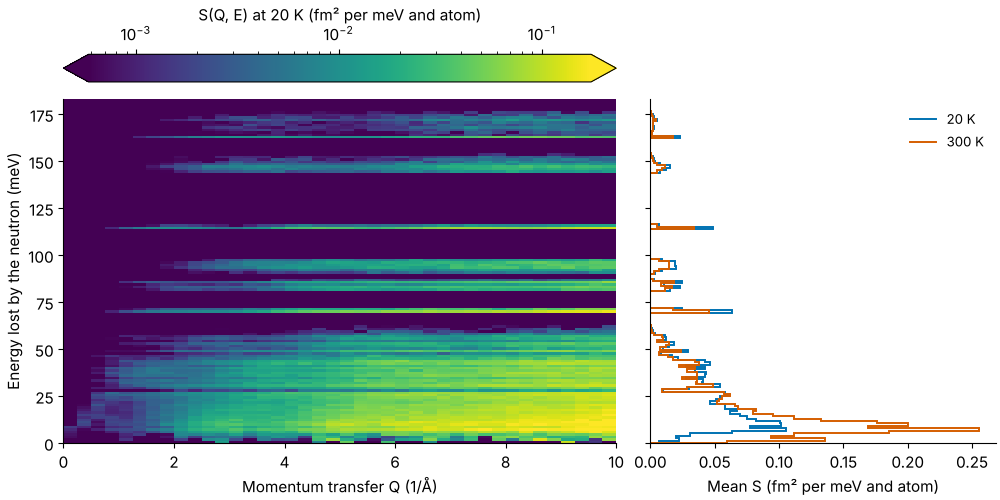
The coherent one-phonon scattering by a powder of S2 at 20 K (left, on a logarithmic scale), and its mean over Q from 2 to 10 1/Å at two temperatures (right). The speckle comes from sampling 100 vectors in each shell of Q.

These are the peaks of the mean spectrum at 20 K. A peak is a bin, 1.31 meV wide, that stands over three combined standard errors above the dip between it and any higher one. The search starts after the first bin that lies wholly above 0.1 THz, and at most the ten highest are listed.

| Energy (meV) | THz | S (fm² per meV and atom) | Standard error of S over ten batches of directions |
| --- | --- | --- | --- |
| 7.2 | 1.74 | 0.1051 | ±0.0034 |
| 9.8 | 2.37 | 0.1016 | ±0.0016 |
| 17.7 | 4.27 | 0.0672 | ±0.0009 |
| 25.5 | 6.17 | 0.0613 | ±0.0010 |
| 30.7 | 7.43 | 0.0538 | ±0.0008 |
| 37.3 | 9.01 | 0.0429 | ±0.0007 |
| 39.9 | 9.64 | 0.0421 | ±0.0011 |
| 42.5 | 10.28 | 0.0461 | ±0.0010 |
| 70.0 | 16.91 | 0.0634 | ±0.0012 |
| 114.4 | 27.66 | 0.0484 | ±0.0005 |

## Limits

As a test, six supercells were drawn from the harmonic phonons' own distribution of displacements, with zero-point motion. This is the rms force that the harmonic constants miss in them, as a share of the whole, at the first of 100, 300 and 600 K where it passes 40%. The test's supercell is smaller than the phonons', and has harmonic constants of its own. A large share need not shift an element's mean frequency much.

| T (K) | All atoms of S2 | B | O | K | Cr |
| --- | --- | --- | --- | --- | --- |
| 600 | 30% | 25% | 32% | 44% | 29% |

The bars cover the sampling alone. Incoherent scattering, absorption, scattering by several phonons and the modes' widths are left out, as is which Q and E an instrument can reach. For K in S2 44% of the rms force isn't harmonic at 600 K, so that element's motion is rough from there. No separate long-range electric term is added to the phonons, so the splitting of longitudinal from transverse optical modes is missing at Γ and rough near it. Neutrons are strongly absorbed by natural B, and that absorption is left out. The potential has no spins, and magnetic scattering is left out.
